# Inelastic neutron scattering: Cs8Na8LiGaCuAgCl20, polymorph F2

The nominal charges in Cs8Na8LiGaCuAgCl20 are Cs +1, Na +1, Li +1, Ga +1, Cu +1, Ag +1 and Cl -1.

The phonons here are calculated in the learned interatomic potential that was used for the structure search.

A neutron that creates a phonon loses that phonon's energy, so the scattering at each momentum transfer Q maps the spectrum. For one mode of angular frequency ω and eigenvector e, the strength is |Σ b·exp(−Q·U·Q/2)·(Q·e)/√m|²·(n + 1)·ħ/(2ω). Σ runs over the primitive cell's N atoms, b is the natural element's coherent scattering length in pymatgen's table, U the atom's mean square displacement, m its mass and n the mode's occupation. The dynamical matrix is taken at Q with the atoms' positions in its phases, so e already holds the phase factor through which the atoms interfere. S(Q, E) is the sum of the strengths in an energy bin, averaged over the directions of Q, and divided by N and by the bin's width. Modes under 0.1 THz are left out.

Polymorph F2 is an ensemble of orderings, and the values are those of ordering F2-1 (P1, 40 atoms) alone. It stands for 95% of the weight at 300 K, which is its own and that of any other orderings that weren't calculated and are assigned to it. It is periodic, so disorder among the sites isn't included.

## Polymorph F2

The phonons are the learned potential's, from a supercell of 1560 atoms. In each of 40 shells of Q, 0.25 1/Å thick, 100 vectors were drawn at random. The table gives S(Q, E) in thousandths of fm² per meV and atom, averaged over ranges of Q in 1/Å. Empty rows are skipped. Below the optical modes the scattering comes from few of the vectors, and is the least sure. Warming fills the low modes, but its thermal factor also weakens every one-phonon line, so the warm spectrum can lie under the cold one at high energies.

| Energy (meV) | 20 K, Q 0 to 2 | 20 K, Q 2 to 4 | 20 K, Q 4 to 6 | 20 K, Q 6 to 8 | 20 K, Q 8 to 10 | 300 K, Q 2 to 10 |
| --- | --- | --- | --- | --- | --- | --- |
| 0.0 to 1.3 | 6.4 | 19.5 | 101.6 | 178.4 | 205.7 | 420.3 |
| 1.3 to 2.6 | 10.5 | 122.2 | 276.3 | 495.1 | 705.2 | 970.0 |
| 2.6 to 3.9 | 13.0 | 147.4 | 344.6 | 583.8 | 770.9 | 876.5 |
| 3.9 to 5.2 | 13.8 | 144.8 | 339.7 | 582.8 | 820.7 | 716.5 |
| 5.2 to 6.5 | 11.7 | 125.4 | 297.9 | 526.3 | 732.6 | 538.7 |
| 6.5 to 7.8 | 12.8 | 120.0 | 287.2 | 494.6 | 716.8 | 433.5 |
| 7.8 to 9.1 | 11.7 | 97.0 | 230.6 | 404.1 | 579.0 | 318.0 |
| 9.1 to 10.4 | 13.7 | 112.4 | 275.9 | 445.6 | 655.6 | 342.8 |
| 10.4 to 11.7 | 19.5 | 145.4 | 374.5 | 619.0 | 860.7 | 406.1 |
| 11.7 to 13.0 | 19.8 | 144.9 | 352.9 | 607.6 | 851.6 | 377.6 |
| 13.0 to 14.3 | 16.5 | 114.1 | 285.5 | 486.7 | 688.2 | 281.9 |
| 14.3 to 15.6 | 13.4 | 97.2 | 239.9 | 421.1 | 565.1 | 220.6 |
| 15.6 to 16.9 | 12.5 | 92.1 | 227.7 | 391.4 | 562.7 | 202.4 |
| 16.9 to 18.2 | 11.4 | 72.6 | 188.0 | 322.7 | 435.4 | 159.9 |
| 18.2 to 19.5 | 13.4 | 83.8 | 210.2 | 357.0 | 508.2 | 165.5 |
| 19.5 to 20.8 | 11.1 | 63.9 | 157.1 | 265.8 | 376.9 | 120.1 |
| 20.8 to 22.1 | 5.6 | 32.3 | 84.1 | 142.4 | 199.8 | 61.1 |
| 22.1 to 23.4 | 5.0 | 27.5 | 69.0 | 124.1 | 169.5 | 51.0 |
| 23.4 to 24.7 | 6.0 | 31.8 | 79.9 | 136.9 | 196.1 | 55.2 |
| 24.7 to 26.0 | 4.9 | 22.3 | 59.1 | 109.1 | 146.7 | 40.5 |
| 26.0 to 27.3 | 4.4 | 20.2 | 52.2 | 97.5 | 129.3 | 35.2 |
| 27.3 to 28.7 | 2.1 | 9.2 | 27.2 | 46.4 | 65.7 | 16.9 |
| 28.7 to 30.0 | 1.9 | 9.8 | 24.7 | 47.1 | 64.9 | 15.2 |
| 30.0 to 31.3 | 2.5 | 12.5 | 34.1 | 61.5 | 82.2 | 21.6 |
| 31.3 to 32.6 | 0.4 | 1.1 | 3.2 | 5.0 | 7.9 | 1.9 |
| 32.6 to 33.9 | 1.6 | 6.1 | 19.5 | 30.2 | 42.7 | 8.5 |
| 35.2 to 36.5 | 0.9 | 3.8 | 10.9 | 20.2 | 26.7 | 6.5 |
| 36.5 to 37.8 | 0.5 | 3.6 | 8.0 | 13.5 | 19.3 | 4.6 |
| 37.8 to 39.1 | 0.0 | 0.0 | 0.0 | 0.0 | 0.0 | 0.0 |
| 44.3 to 45.6 | 0.1 | 2.0 | 4.0 | 6.4 | 8.8 | 2.1 |
| 49.5 to 50.8 | 0.1 | 1.8 | 3.6 | 6.1 | 8.4 | 1.7 |

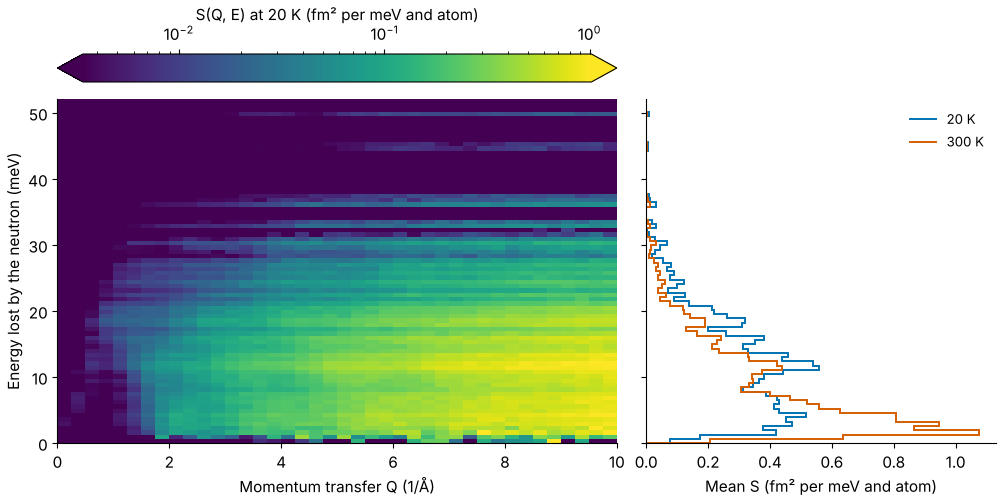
The coherent one-phonon scattering by a powder of F2 at 20 K (left, on a logarithmic scale), and its mean over Q from 2 to 10 1/Å at two temperatures (right). The speckle comes from sampling 100 vectors in each shell of Q.

These are the peaks of the mean spectrum at 20 K. A peak is a bin, 0.65 meV wide, that stands over three combined standard errors above the dip between it and any higher one. The search starts after the first bin that lies wholly above 0.1 THz, and at most the ten highest are listed.

| Energy (meV) | THz | S (fm² per meV and atom) | Standard error of S over ten batches of directions |
| --- | --- | --- | --- |
| 4.2 | 1.02 | 0.5149 | ±0.0090 |
| 11.4 | 2.76 | 0.5581 | ±0.0053 |
| 16.0 | 3.86 | 0.3804 | ±0.0046 |
| 18.6 | 4.49 | 0.3194 | ±0.0043 |
| 22.5 | 5.43 | 0.1247 | ±0.0010 |
| 24.4 | 5.90 | 0.1216 | ±0.0012 |
| 25.7 | 6.22 | 0.0906 | ±0.0010 |
| 27.0 | 6.53 | 0.0814 | ±0.0014 |
| 30.3 | 7.32 | 0.0680 | ±0.0019 |
| 32.9 | 7.95 | 0.0319 | ±0.0008 |

## Limits

As a test, six supercells were drawn from the harmonic phonons' own distribution of displacements, with zero-point motion. This is the rms force that the harmonic constants miss in them, as a share of the whole, at the first of 100, 300 and 600 K where it passes 40%. The test's supercell is smaller than the phonons', and has harmonic constants of its own. A large share need not shift an element's mean frequency much.

| T (K) | All atoms of F2 | Li | Na | Cl | Cu | Ga | Ag | Cs |
| --- | --- | --- | --- | --- | --- | --- | --- | --- |
| 100 | 29% | 26% | 30% | 28% | 44% | 19% | 32% | 24% |
| 300 | 46% | 46% | 49% | 45% | 59% | 31% | 45% | 40% |

The bars cover the sampling alone. Incoherent scattering, absorption, scattering by several phonons and the modes' widths are left out, as is which Q and E an instrument can reach. In F2 46% of the rms force at 300 K isn't harmonic, so its values at that temperature and above are rough. For Cu in F2 44% of the rms force isn't harmonic at 100 K, so that element's motion is rough from there. No separate long-range electric term is added to the phonons, so the splitting of longitudinal from transverse optical modes is missing at Γ and rough near it.
